# The orderings of Si3Ge3C10Se2S2N20F20 on framework F1

The nominal charges in Si3Ge3C10Se2S2N20F20 are Si +4, Ge +4, C +4, Se +4, S +4, N -3 and F -1. This lists ways in which its elements can be arranged on one framework, each relaxed, atoms and cell together. These energies come from a learned interatomic potential, not from DFT, and are for static structures at zero pressure.

Framework F1 was taken from state S1. In its cell of 60 atoms, C, Si, S, Ge and Se share sites, which gives 4655851200 arrangements. With the shared sites taken as alike it has space group P1, and 1 symmetry operations map the cell on itself. 1311 distinct ones were relaxed. A lattice cluster expansion proposed most of them, by importance sampling, but every energy is the potential's own. In 1073 the atoms left the framework as they relaxed. Most random orderings don't keep this framework.

The mean cell, in Å and degrees: a 6.496, b 7.912, c 21.588, α 81.2, β 84.3, γ 75.3
Its other atoms, in fractional coordinates:
N 0.178 0.632 0.478
N 0.741 0.623 0.106
N 0.594 0.883 0.287
N 0.925 0.964 0.134
N 0.588 0.307 0.517
N 0.718 0.279 0.005
N 0.026 0.595 0.478
N 0.621 0.319 0.048
N 0.886 0.285 0.628
N 0.212 0.274 0.963
N 0.525 0.206 0.501
N 0.238 0.150 0.995
N 0.104 0.902 0.309
N 0.989 0.025 0.168
N 0.904 0.420 0.613
N 0.636 0.109 0.874
N 0.644 0.807 0.248
N 0.797 0.021 0.870
N 0.107 0.762 0.322
N 0.749 0.423 0.202
F 0.069 0.694 0.955
F 0.300 0.046 0.630
F 0.419 0.732 0.031
F 0.595 0.669 0.413
F 0.072 0.961 0.551
F 0.303 0.892 0.900
F 0.325 0.564 0.157
F 0.339 0.967 0.421
F 0.887 0.469 0.869
F 0.635 0.720 0.801
F 0.490 0.202 0.186
F 0.549 0.802 0.515
F 0.451 0.559 0.918
F 0.677 0.410 0.769
F 0.438 0.921 0.114
F 0.151 0.334 0.116
F 0.175 0.695 0.839
F 0.446 0.268 0.699
F 0.700 0.904 0.019
F 0.739 0.935 0.419
The shared sites:
1 0.890 0.874 0.702
2 0.251 0.710 0.904
3 0.162 0.328 0.314
4 0.087 0.364 0.254
5 0.559 0.331 0.326
6 0.144 0.236 0.781
7 0.961 0.300 0.370
8 0.865 0.378 0.255
9 0.834 0.530 0.793
10 0.194 0.534 0.703
11 0.555 0.844 0.442
12 0.572 0.797 0.068
13 0.010 0.633 0.727
14 0.380 0.610 0.637
15 0.774 0.340 0.315
16 0.265 0.365 0.179
17 0.265 0.347 0.727
18 0.163 0.890 0.625
19 0.373 0.323 0.326
20 0.749 0.529 0.155

Each line gives the elements on the shared sites in that order, the space group before relaxing if it isn't P1, the number of arrangements that symmetry makes the same as this one, the relaxed volume in Å³/atom, and the energy in meV per atom above the lowest state of Si3Ge3C10Se2S2N20F20 that the search found. These are the 100 lowest of the 1311, in no order.

S Si C C C Se S C Ge C Si Si Ge Se C Ge C C C C, ×1, 18.38, +58.5, left the framework
Se C C C C S S C Si C Si Si C Se C Ge Ge Ge C C, ×1, 17.76, +50.5
Se Ge C C C S Se C Si C Si Ge C S C Ge C Si C C, ×1, 17.72, +45.7
Se Si C C C S S C Ge C Si Ge C Se C Ge C Si C C, ×1, 17.71, +27.7
Se Si C C C Se S C C C Ge Si C S C Ge Ge Si C C, ×1, 17.81, +57.4
Se Si C C C S Se C Si C Ge Ge C S C Si C Ge C C, ×1, 17.64, +28.8
Se Si C C C Se S C C C Si Si C S C Ge Ge Ge C C, ×1, 17.73, +24.8
S Ge C C C Se S C Si C Si Si C Se C Ge C Ge C C, ×1, 17.75, +23.1
Se Si C C C Ge S C Ge C Si Ge C S C C Se Si C C, ×1, 18.13, +48.7, left the framework
Se Si C C C Se S C Ge C Ge Si C S C Si C Ge C C, ×1, 17.46, +18.6
S Si C C C Se Se C Ge C Si Si C S C Ge C Ge C C, ×1, 17.64, +6.0
S Ge C C C Se Se C Ge C Si Si C S C Si C Ge C C, ×1, 17.60, +21.8
Se Si C S C S C C Ge C Si Si C Se C Ge C Ge C C, ×1, 18.41, +34.2, left the framework
Se Ge C C C S S C Ge C Si Si C Se C Si C Ge C C, ×1, 17.63, +15.7
Se Si C C C Ge Se C Si C Si Ge C S C C S Ge C C, ×1, 18.26, +34.5, left the framework
Se Ge C C C S Se C Si C Si Si C S C Ge C Ge C C, ×1, 17.67, +20.4
Se Si C C C S S C Ge C Si Si C Se C Ge C Ge C C, ×1, 17.64, 0.0
Se Si C C C S C C Ge C Si Si Se S C Ge C Ge C C, ×1, 18.55, +51.3, left the framework
Se Si C C C S S C Ge C Ge Si C Se C Ge C Si C C, ×1, 17.68, +34.8
S Si C C C Se S C Si C Ge Si C Se C C Ge Ge C C, ×1, 17.70, +39.9
Se Si C C C Ge S C Ge C Si Si C S C C Se Ge C C, ×1, 18.22, +21.6, left the framework
Se Si C C C S S C Ge C Si Si C Se C Ge Ge C C C, ×1, 17.92, +39.5
Se Si C S C Ge C C C C Si Si C S C Ge Se Ge C C, ×1, 18.49, +58.6, left the framework
Se Si C C C Se S C Ge C Si Si C S C C Ge Ge C C, ×1, 17.48, +22.1
Se Si C C C Se S C Ge C Si Ge C S C Si C Ge C C, ×1, 17.48, +11.4
S Ge C C C Se S C Si C Si Ge C Se C Si C Ge C C, ×1, 17.70, +31.3
S Ge C C C Se S C Si C Si Si C Se C C Ge Ge C C, ×1, 17.78, +40.4
S Si C C C Se Se C Ge C Si Ge C S C Si C Ge C C, ×1, 17.63, +14.3
Se Ge C C C Se S C Ge C Si Ge C S C Si C Si C C, ×1, 17.53, +44.1
Se Si C C C S Se C C C Si Si Ge S C Ge C Ge C C, ×1, 17.88, +59.1
S Si C C C Se S C Si C Si Ge C Se C Ge C Ge C C, ×1, 17.73, +15.6
Se Si C C C S S C C C Si Si C Se C Ge Ge Ge C C, ×1, 17.72, +27.9
Se Ge C S C Se C C Ge C Si Si C S C Si C Ge C C, ×1, 18.35, +52.5, left the framework
Se Si C C C S S C Ge C Si Ge C Se C C Ge Si C C, ×1, 17.63, +53.2
Se Si C C C S S C Ge C Ge Si C Se C Si C Ge C C, ×1, 17.62, +15.5
S Si C C C S Se C Ge C Si Si C Se C Ge C Ge C C, ×1, 17.76, +2.9
Se Ge C C C S Se C Si C Ge Si C S C Si C Ge C C, ×1, 17.62, +36.3
S Ge C C C S Se C Ge C Si Si C Se C Si C Ge C C, ×1, 17.73, +18.7
Se Si C C C S Se C Si C Ge Si C S C Ge C Ge C C, ×1, 17.68, +20.3
Se Si C C C Se S C C C Si Ge C S C Si Ge Ge C C, ×1, 17.68, +33.2
Se Si C C C S S C Ge C Si Si Se C C Ge C Ge C C, ×1, 18.32, +23.9, left the framework
Se Ge C C C S S C Ge C Si Si C Se C Ge C Si C C, ×1, 17.71, +34.9
S Si C C C Se S C Si C Ge Si C Se C Ge C Ge C C, ×1, 17.71, +22.8
Se Ge C C C Se S C Ge C Si Si C S C Si C Ge C C, ×1, 17.48, +18.8
S Si C C C Se Se C Ge C Ge Si C S C Si C Ge C C, ×1, 17.60, +21.7
Se Si C C C Se S C Ge C Si Si C S C Ge C Ge C C, ×1, 17.52, +3.1
Se Si C C C Se S C C C Ge Si C S C Si Ge Ge C C, ×1, 17.66, +40.2
Se Si C C C S Se C Si C Si Ge C S C Ge C Ge C C, ×1, 17.68, +13.0
Se Ge C C C S Se C Si C Si Si C S C C Ge Ge C C, ×1, 17.63, +44.8
Se Ge C C C S Se C Si C Si Ge C S C Si C Ge C C, ×1, 17.60, +28.8
Se Si C C C S S C Ge C Si Ge C Se C Si C Ge C C, ×1, 17.61, +8.3
Se Si C C C S S C Ge C Si Si C Se C C Ge Ge C C, ×1, 17.53, +25.5
Se Si C C C Se S C Si C Si C C S C Ge Ge Ge C C, ×1, 17.78, +40.5
S Ge C C C Se S C Ge C Si Si C Se C Si C Ge C C, ×1, 17.64, +19.7
Se Si C C C Se S C Si C Ge Si C S C Ge C Ge C C, ×1, 17.55, +22.0
Se Ge C S C S C C Si C Si Si C Se C Ge C Ge C C, ×1, 18.39, +53.1, left the framework
Se Si Ge C C S S C Ge C Si Si C Se C C C Ge C C, ×1, 18.19, +56.8
Se Si C C C S C C Ge C Si Si S Se C Ge C Ge C C, ×1, 18.36, +54.1
S Si C C C Se S C Ge C Si Si C Se C Ge C Ge C C, ×1, 17.68, +4.0
S Ge C C C Se Se C Si C Si Si C S C Ge C Ge C C, ×1, 17.71, +24.9
S Si C C C S Se C Si C Si Ge C Se C Ge C Ge C C, ×1, 17.80, +13.7
S Ge C C C S Se C Si C Si Ge C Se C Si C Ge C C, ×1, 17.77, +29.6
S Ge C C C Ge Se C Si C Si Si C Se C C S Ge C C, ×1, 18.25, +40.9, left the framework
Se Si C C C S Se C Ge C Si Ge C S C Ge C Si C C, ×1, 17.71, +27.7
Se Si C C C Ge Se C Si C C Si C S C Ge S Ge C C, ×1, 18.46, +49.4, left the framework
S Ge C C C Se Se C Si C Si Ge C S C Ge C Si C C, ×1, 17.79, +47.8
Se Ge C C C Se S C Si C Si Si C S C C Ge Ge C C, ×1, 17.59, +39.2
Se Si C C C Se S C Si C Si Ge C S C Ge C Ge C C, ×1, 17.58, +14.8
Se Si C C C S C S Ge C Si Si C Se C Ge C Ge C C, ×1, 18.18, +45.8
Se Si C C C S Se C Ge C Si Si C S C Ge C Ge C C, ×1, 17.64, +2.1
Se Ge C C C S S C Si C Si Si C Se C Ge C Ge C C, ×1, 17.66, +18.6
S Si C C C S Se C Si C Ge Si C Se C Ge C Ge C C, ×1, 17.80, +21.1
Se Ge C C C S Se C Ge C Si Si C S C Si C Ge C C, ×1, 17.59, +18.0
Se Si C C C C S C Ge C Si Si S Se C Ge C Ge C C, ×1, 18.13, +13.2, left the framework
Se Si C C C S S C Si C Ge Si C Se C Ge C Ge C C, ×1, 17.66, +18.3
Se Ge C C C S Se C Ge C Si Si C S C Ge C Si C C, ×1, 17.69, +35.0
Se Ge C C C S S C Si C Ge Si C Se C Si C Ge C C, ×1, 17.60, +34.2
S Ge C C C S Se C Si C Si Si C Se C Ge C Ge C C, ×1, 17.79, +21.3
S Si C C C Se Se C Si C Ge Ge C S C Ge C Si C C, ×1, 17.79, +47.7
Se Si C C C S S C C C Si Si Ge Se C Ge C Ge C C, ×1, 17.87, +56.0
C Si C C C S S C Ge Se Si Si C Se C Ge C Ge C C, ×1, 18.56, +35.3, left the framework
S Si C C C Se Se C Si C Si Ge C S C Ge C Ge C C, ×1, 17.73, +17.3
S Si C C C Se S C Ge C Si Ge C Se C Si C Ge C C, ×1, 17.63, +12.2
Se Si C C C C S C Ge S Si Si C Se C Ge C Ge C C, ×1, 17.95, +58.8, left the framework
S Ge C C C Se Se C Si C Si Ge C S C Si C Ge C C, ×1, 17.70, +33.2
C Si C C C S S C Ge C Si Si Se Se C Ge C Ge C C, ×1, 19.01, +51.8, left the framework
Se Si C C C S S C Ge C Si Si Ge Se C C C Ge C C, ×1, 17.72, +43.7
S Ge C C C S Se C Si C Si Ge C Se C Ge C Si C C, ×1, 17.86, +46.5
Se Si C C C S Se C Ge C Si Si C S C C Ge Ge C C, ×1, 17.56, +28.0
Se Si C C C S Se C Ge C Si Ge C S C Si C Ge C C, ×1, 17.62, +10.5
Se Ge C C C S S C Si C Si Ge C Se C Si C Ge C C, ×1, 17.64, +26.9
Se Si C C C S S C Si C Si Ge C Se C Ge C Ge C C, ×1, 17.67, +11.2
S Si C C C Se S C C C Si Si C Se C Ge Ge Ge C C, ×1, 17.92, +25.7
S Si C C C S Se C Si C Ge Ge C Se C Si C Ge C C, ×1, 17.76, +29.5
S Si C C C Se Se C Si C Ge Si C S C Ge Ge C C C, ×1, 18.10, +51.2
S Si C C C Se S C Ge C Ge Si C Se C Si C Ge C C, ×1, 17.63, +19.5
Se Ge C C C Se S C Si C Si Si C S C Ge C Ge C C, ×1, 17.57, +22.2
Se Si C C C S S C Ge Ge Si Si C Se C C C Ge C C, ×1, 17.93, +54.5
Se Si C S C S C C Si C Ge Si C Se C Ge C Ge C C, ×1, 18.37, +53.3, left the framework
S Si C C C Se Se C Si C Ge Si C S C Ge C Ge C C, ×1, 17.72, +24.7

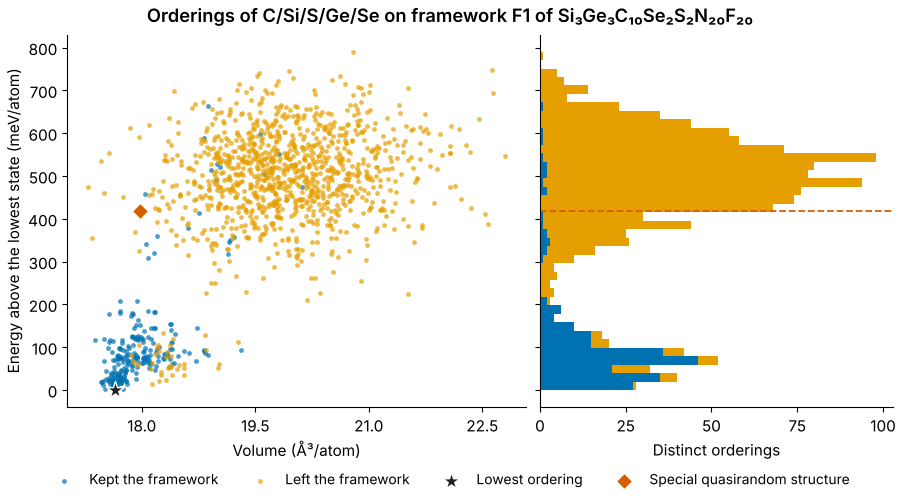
A sample of 1,311 orderings of C/Si/S/Ge/Se in the 60-atom cell of framework F1, weighted towards low energies, lies from 0.0 to +790.6 meV/atom once relaxed. The special quasirandom structure lies at +417.8. In 1,073 the atoms left the framework.
